# The melt: density, structure, diffusion, conductivity and viscosity: Be6Si2SeCl24, polymorph F2

The nominal charges in Be6Si2SeCl24 are Be +2, Si +4, Se +4 and Cl -1.

Classical molecular dynamics of the melt in a learned interatomic potential, with diffusion from mean squared displacements and viscosity from the Green–Kubo relation. A melt has no memory of a polymorph, so this holds for the composition. The box holds 396 atoms for 82 ps, so the melt cannot part into two liquids or lose a gas as a real one might, and diffusion in so small a box is somewhat too slow. The nuclei are classical, and the potential has no explicit electrons.

A box of 396 atoms was melted at 1280 K and drawn out into a cube. Copies were run at 1.05, 1.2 and 1.35 times 630 K, a working value that was set from the runs on polymorph F2 and is not a melting point. Each settled for 12 ps and was measured for 20 ps at zero pressure, and then ran for 50 ps at its mean volume with a weak thermostat. The time step was 2 fs.

A run is left out if it swelled to over 2.5 times the volume of the crystal at rest, as when something boils off, or if its volume drifted steadily by over 6% from the first three tenths of the measured stretch to the last three. So is any run hotter than one that swelled.

| T (K) | Volume over the crystal's | Drift (%) | Kept |
| --- | --- | --- | --- |
| 660 | 1.60 ± 0.01 | 1.3 | yes |
| 760 | 1.74 ± 0.02 | 2.9 | yes |
| 850 | 1.96 ± 0.10 | 13.8 | no |

## Density and heat capacity

The enthalpy is measured from the crystal at rest, whose volume is 24.20 Å³ per atom. Errors are from five blocks, and are doubled, since a melt's blocks are correlated. The density is 1.66054 × 31.516/V, where 31.516 is the mean atomic mass.

| T set (K) | T found (K) | Enthalpy (meV/atom) | V (Å³/atom) | Density (g/cm³) |
| --- | --- | --- | --- | --- |
| 660 | 673 | 224.2 ± 3.4 | 38.77 ± 0.28 | 1.350 ± 0.010 |
| 760 | 766 | 252.4 ± 2.9 | 42.14 ± 0.58 | 1.242 ± 0.017 |

A melt that is still settling, or boiling, shows a drift. These are successive tenths of each measured stretch, as the enthalpy and V.

| Tenth | 660 K | 760 K |
| --- | --- | --- |
| 1 | 218.3, 38.44 | 250.5, 40.56 |
| 2 | 220.3, 38.95 | 253.3, 41.51 |
| 3 | 226.3, 38.57 | 247.7, 42.10 |
| 4 | 229.0, 38.53 | 247.4, 42.29 |
| 5 | 230.8, 38.18 | 250.8, 42.31 |
| 6 | 223.6, 38.77 | 252.7, 42.54 |
| 7 | 219.9, 38.83 | 259.4, 42.34 |
| 8 | 222.1, 38.87 | 252.0, 42.28 |
| 9 | 226.0, 39.34 | 254.7, 42.96 |
| 10 | 225.4, 39.19 | 255.4, 42.50 |

A straight line's slope is Σ (T − T̄) y / Σ (T − T̄)², with the temperatures found, and its error is from the points' errors or their scatter, whichever is larger. With y = ln V the expansion is 3.88/4324 = 897 ± 167 × 10⁻⁶/K, and with y the enthalpy the heat capacity is 1312/4324 = 0.3035 meV/K per atom, or 3.52 ± 0.56 k.

## Structure

g(r) is the density of one element's atoms at a distance r from another's, over their mean density. It was gathered in steps of 0.05 Å, and is printed in steps of 0.1 Å from the first that isn't empty.

At 660 K:

| r (Å) | Be–Be | Be–Si | Be–Cl | Be–Se | Si–Si | Si–Cl | Si–Se | Cl–Cl | Cl–Se | Se–Se |
| --- | --- | --- | --- | --- | --- | --- | --- | --- | --- | --- |
| 1.75 | 0 | 0 | 0.59 | 0 | 0 | 0 | 0 | 0 | 0 | 0 |
| 1.85 | 0 | 0 | 4.64 | 0 | 0 | 0.47 | 0 | 0 | 0 | 0 |
| 1.95 | 0 | 0 | 12.18 | 0 | 0 | 15.18 | 0 | 0 | 0.21 | 0 |
| 2.05 | 0 | 0 | 12.52 | 0 | 0 | 22.63 | 0 | 0 | 8.15 | 0 |
| 2.15 | 0.01 | 0 | 6.36 | 0 | 0 | 3.22 | 0 | 0 | 14.04 | 0 |
| 2.25 | 0.11 | 0 | 2.18 | 0 | 0 | 0.08 | 0 | 0 | 4.28 | 0 |
| 2.35 | 0.81 | 0 | 0.69 | 0 | 0 | 0 | 0 | 0 | 0.36 | 0 |
| 2.45 | 2.97 | 0 | 0.22 | 0 | 0 | 0 | 0 | 0 | 0.14 | 0 |
| 2.55 | 6.18 | 0 | 0.09 | 0 | 0 | 0 | 0 | 0 | 0.51 | 0 |
| 2.65 | 6.92 | 0 | 0.06 | 0 | 0 | 0 | 0 | 0 | 0.77 | 0 |
| 2.75 | 5.25 | 0 | 0.03 | 0.01 | 0 | 0 | 0 | 0.02 | 1.35 | 0 |
| 2.85 | 2.71 | 0 | 0.03 | 0.01 | 0 | 0 | 0 | 0.09 | 1.53 | 0 |
| 2.95 | 1.24 | 0 | 0.04 | 0.09 | 0 | 0 | 0 | 0.43 | 1.25 | 0 |
| 3.05 | 1.14 | 0 | 0.05 | 0.22 | 0 | 0 | 0 | 1.28 | 1.16 | 0 |
| 3.15 | 1.71 | 0 | 0.08 | 0.33 | 0 | 0 | 0 | 2.58 | 1.04 | 0 |
| 3.25 | 2.51 | 0 | 0.13 | 0.67 | 0 | 0 | 0 | 3.61 | 0.80 | 0 |
| 3.35 | 2.91 | 0 | 0.20 | 0.91 | 0 | 0.01 | 0 | 3.77 | 0.62 | 0 |
| 3.45 | 2.96 | 0 | 0.33 | 1.20 | 0 | 0.02 | 0 | 2.94 | 0.53 | 0.11 |
| 3.55 | 2.31 | 0 | 0.47 | 1.26 | 0 | 0.04 | 0 | 2.06 | 0.47 | 0.11 |
| 3.65 | 1.54 | 0 | 0.60 | 1.10 | 0 | 0.06 | 0 | 1.40 | 0.40 | 0 |
| 3.75 | 1.03 | 0 | 0.78 | 1.39 | 0 | 0.10 | 0 | 1.05 | 0.41 | 0 |
| 3.85 | 0.61 | 0 | 0.95 | 1.28 | 0 | 0.15 | 0 | 0.90 | 0.39 | 0 |
| 3.95 | 0.34 | 0 | 1.07 | 1.12 | 0 | 0.25 | 0.02 | 0.81 | 0.38 | 0.09 |
| 4.05 | 0.25 | 0.01 | 1.24 | 1.10 | 0 | 0.27 | 0.02 | 0.77 | 0.46 | 0.17 |
| 4.15 | 0.23 | 0.01 | 1.34 | 1.21 | 0 | 0.38 | 0.06 | 0.72 | 0.51 | 0 |
| 4.25 | 0.23 | 0.03 | 1.48 | 1.29 | 0 | 0.52 | 0.06 | 0.72 | 0.57 | 0 |
| 4.35 | 0.28 | 0.05 | 1.45 | 1.35 | 0 | 0.59 | 0.14 | 0.69 | 0.68 | 0.29 |
| 4.45 | 0.38 | 0.06 | 1.29 | 1.22 | 0.02 | 0.64 | 0.26 | 0.68 | 0.72 | 0.14 |
| 4.55 | 0.38 | 0.06 | 1.15 | 1.21 | 0.03 | 0.76 | 0.21 | 0.68 | 0.77 | 0.20 |
| 4.65 | 0.57 | 0.12 | 1.03 | 1.14 | 0.13 | 0.82 | 0.20 | 0.68 | 0.87 | 0.19 |
| 4.75 | 0.61 | 0.17 | 1.01 | 1.08 | 0.24 | 0.88 | 0.24 | 0.68 | 1.00 | 0.30 |
| 4.85 | 0.71 | 0.23 | 1.09 | 1.10 | 0.32 | 0.97 | 0.29 | 0.71 | 1.10 | 0.35 |
| 4.95 | 0.95 | 0.28 | 1.17 | 0.99 | 0.54 | 0.95 | 0.42 | 0.72 | 1.11 | 0.39 |
| 5.05 | 1.10 | 0.33 | 1.18 | 0.98 | 0.57 | 1.07 | 0.24 | 0.73 | 1.18 | 0.53 |
| 5.15 | 1.28 | 0.43 | 1.19 | 1.05 | 1.05 | 1.09 | 0.26 | 0.75 | 1.31 | 0.41 |
| 5.25 | 1.37 | 0.64 | 1.10 | 1.09 | 0.98 | 1.08 | 0.55 | 0.78 | 1.32 | 0.29 |
| 5.35 | 1.41 | 0.62 | 1.04 | 1.23 | 1.17 | 1.14 | 0.52 | 0.84 | 1.21 | 0.52 |
| 5.45 | 1.34 | 0.75 | 0.97 | 1.13 | 1.38 | 1.11 | 0.70 | 0.86 | 1.28 | 0.73 |
| 5.55 | 1.41 | 0.90 | 0.91 | 1.25 | 1.70 | 1.11 | 0.79 | 0.92 | 1.25 | 0.39 |
| 5.65 | 1.44 | 0.89 | 0.89 | 1.45 | 1.50 | 1.05 | 1.05 | 1.00 | 1.24 | 0.34 |
| 5.75 | 1.46 | 1.06 | 0.86 | 1.43 | 1.74 | 1.05 | 1.16 | 1.05 | 1.17 | 0.57 |
| 5.85 | 1.31 | 1.07 | 0.86 | 1.64 | 1.94 | 1.03 | 1.13 | 1.09 | 1.19 | 0.59 |
| 5.95 | 1.23 | 1.06 | 0.86 | 1.57 | 1.84 | 0.99 | 1.33 | 1.13 | 1.14 | 0.54 |

At 760 K:

| r (Å) | Be–Be | Be–Si | Be–Cl | Be–Se | Si–Si | Si–Cl | Si–Se | Cl–Cl | Cl–Se | Se–Se |
| --- | --- | --- | --- | --- | --- | --- | --- | --- | --- | --- |
| 1.65 | 0 | 0 | 0.02 | 0 | 0 | 0 | 0 | 0 | 0 | 0 |
| 1.75 | 0 | 0 | 0.76 | 0 | 0 | 0 | 0 | 0 | 0 | 0 |
| 1.85 | 0 | 0 | 5.62 | 0 | 0 | 0.53 | 0 | 0 | 0 | 0 |
| 1.95 | 0 | 0 | 12.65 | 0 | 0 | 16.30 | 0 | 0 | 0.54 | 0 |
| 2.05 | 0 | 0 | 12.66 | 0 | 0 | 24.03 | 0 | 0 | 8.54 | 0 |
| 2.15 | 0.02 | 0 | 6.87 | 0 | 0 | 4.08 | 0 | 0 | 14.54 | 0 |
| 2.25 | 0.14 | 0 | 2.62 | 0 | 0 | 0.15 | 0 | 0 | 5.09 | 0 |
| 2.35 | 0.98 | 0 | 0.86 | 0.02 | 0 | 0 | 0 | 0 | 0.71 | 0 |
| 2.45 | 3.08 | 0 | 0.30 | 0 | 0 | 0 | 0 | 0 | 0.39 | 0 |
| 2.55 | 5.67 | 0 | 0.15 | 0 | 0 | 0 | 0 | 0 | 0.58 | 0 |
| 2.65 | 6.25 | 0 | 0.08 | 0.02 | 0 | 0 | 0 | 0.01 | 0.97 | 0 |
| 2.75 | 4.92 | 0 | 0.05 | 0.02 | 0 | 0 | 0 | 0.03 | 1.27 | 0 |
| 2.85 | 2.70 | 0 | 0.05 | 0.05 | 0 | 0 | 0 | 0.12 | 1.42 | 0 |
| 2.95 | 1.63 | 0 | 0.05 | 0.22 | 0 | 0 | 0 | 0.53 | 1.28 | 0 |
| 3.05 | 1.80 | 0 | 0.06 | 0.37 | 0 | 0 | 0 | 1.44 | 1.07 | 0 |
| 3.15 | 2.71 | 0 | 0.11 | 0.79 | 0 | 0 | 0 | 2.77 | 0.92 | 0 |
| 3.25 | 3.38 | 0 | 0.15 | 1.13 | 0 | 0 | 0 | 3.69 | 0.72 | 0 |
| 3.35 | 4.00 | 0 | 0.26 | 1.25 | 0 | 0.01 | 0 | 3.78 | 0.57 | 0 |
| 3.45 | 3.59 | 0 | 0.40 | 1.27 | 0 | 0.02 | 0 | 3.05 | 0.53 | 0 |
| 3.55 | 2.90 | 0 | 0.56 | 1.13 | 0 | 0.02 | 0 | 2.15 | 0.40 | 0 |
| 3.65 | 1.82 | 0 | 0.69 | 0.99 | 0 | 0.05 | 0 | 1.45 | 0.45 | 0.11 |
| 3.75 | 1.13 | 0 | 0.82 | 1.09 | 0 | 0.09 | 0 | 1.04 | 0.37 | 0 |
| 3.85 | 0.56 | 0 | 0.96 | 0.92 | 0 | 0.18 | 0.02 | 0.86 | 0.41 | 0 |
| 3.95 | 0.37 | 0.01 | 1.08 | 0.87 | 0 | 0.20 | 0 | 0.79 | 0.38 | 0 |
| 4.05 | 0.23 | 0 | 1.21 | 1.15 | 0 | 0.28 | 0 | 0.73 | 0.42 | 0 |
| 4.15 | 0.19 | 0.02 | 1.34 | 1.03 | 0 | 0.36 | 0.09 | 0.71 | 0.47 | 0 |
| 4.25 | 0.17 | 0.02 | 1.38 | 0.90 | 0 | 0.42 | 0.12 | 0.71 | 0.52 | 0.16 |
| 4.35 | 0.19 | 0.03 | 1.41 | 1.03 | 0.04 | 0.49 | 0.12 | 0.68 | 0.63 | 0.16 |
| 4.45 | 0.22 | 0.04 | 1.26 | 0.91 | 0.04 | 0.60 | 0.11 | 0.69 | 0.67 | 0.15 |
| 4.55 | 0.29 | 0.05 | 1.15 | 0.96 | 0.07 | 0.61 | 0.21 | 0.68 | 0.78 | 0.21 |
| 4.65 | 0.30 | 0.08 | 1.05 | 0.90 | 0.12 | 0.71 | 0.26 | 0.67 | 0.83 | 0.34 |
| 4.75 | 0.43 | 0.12 | 1.02 | 0.81 | 0.18 | 0.80 | 0.36 | 0.69 | 0.98 | 0.26 |
| 4.85 | 0.57 | 0.19 | 1.13 | 0.85 | 0.28 | 0.84 | 0.17 | 0.70 | 1.10 | 0.38 |
| 4.95 | 0.77 | 0.20 | 1.18 | 0.71 | 0.51 | 0.91 | 0.27 | 0.73 | 1.20 | 0.73 |
| 5.05 | 0.99 | 0.28 | 1.21 | 0.77 | 0.61 | 1.00 | 0.35 | 0.72 | 1.26 | 0.41 |
| 5.15 | 1.20 | 0.36 | 1.21 | 0.88 | 0.67 | 1.00 | 0.56 | 0.75 | 1.27 | 0.17 |
| 5.25 | 1.28 | 0.40 | 1.08 | 0.91 | 0.91 | 1.04 | 0.58 | 0.77 | 1.30 | 0.21 |
| 5.35 | 1.31 | 0.57 | 1.00 | 1.07 | 0.98 | 1.04 | 0.70 | 0.82 | 1.29 | 0.93 |
| 5.45 | 1.34 | 0.62 | 0.91 | 1.05 | 1.34 | 1.03 | 0.67 | 0.88 | 1.24 | 0.75 |
| 5.55 | 1.41 | 0.72 | 0.89 | 1.18 | 1.68 | 1.03 | 0.96 | 0.93 | 1.22 | 0.81 |
| 5.65 | 1.43 | 0.70 | 0.85 | 1.31 | 1.70 | 1.04 | 0.97 | 0.99 | 1.22 | 0.83 |
| 5.75 | 1.47 | 0.80 | 0.84 | 1.47 | 1.79 | 1.00 | 0.93 | 1.04 | 1.15 | 1.20 |
| 5.85 | 1.44 | 0.90 | 0.85 | 1.54 | 1.90 | 1.00 | 1.16 | 1.08 | 1.13 | 0.73 |
| 5.95 | 1.43 | 1.03 | 0.83 | 1.51 | 2.00 | 0.96 | 1.17 | 1.12 | 1.13 | 1.29 |

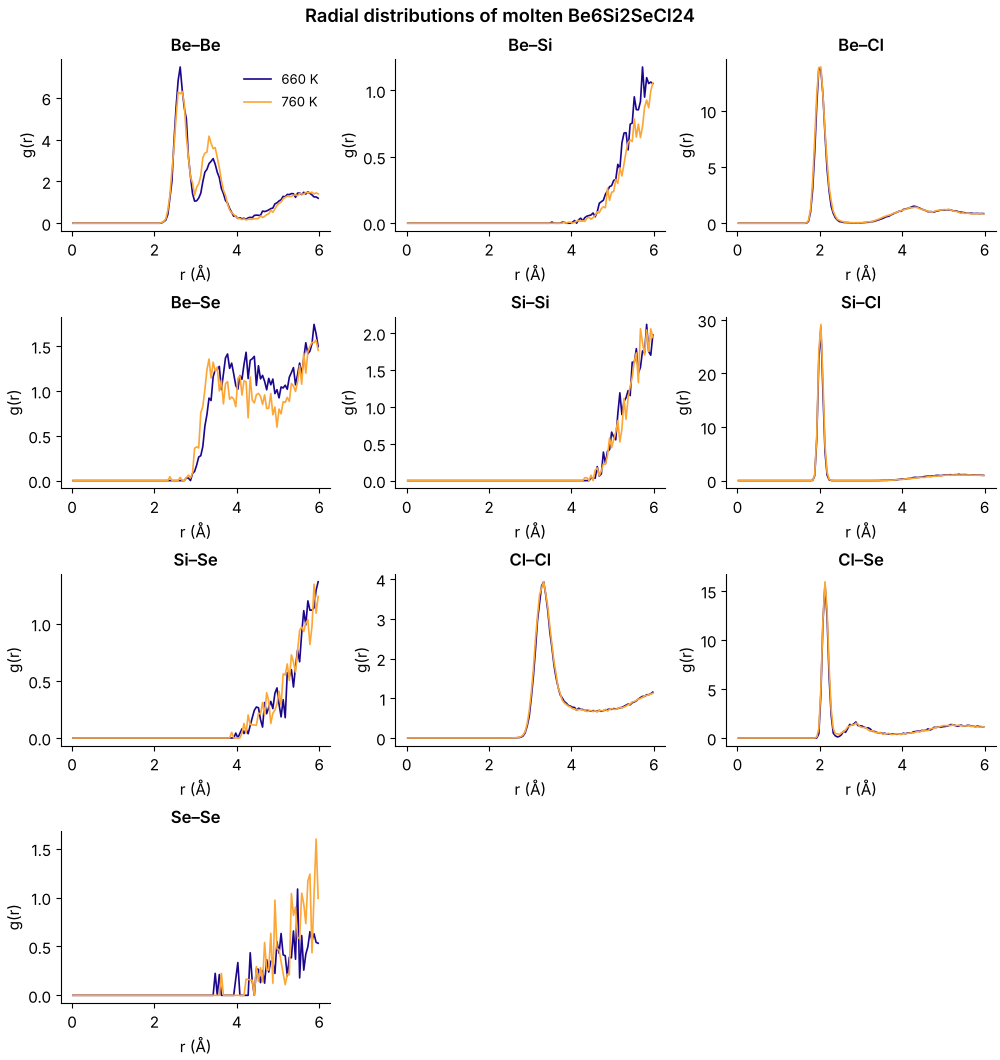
The radial distribution of each pair of elements in molten Be6Si2SeCl24, at 660 and 760 K.

The number of neighbours is the integral of 4πr²ρ g(r) out to the minimum after the first peak, on the finer steps. A peak under 0.8 doesn't count, and a pair is left out unless g(r), smoothed, then falls to under 1 and under 0.6 of the peak within the range gathered.

| T (K) | Pair | Peak (Å) | Height | Minimum (Å) | Of the second round the first | Of the first round the second |
| --- | --- | --- | --- | --- | --- | --- |
| 660 | Be–Cl | 1.98 | 13.8 | 2.90 | 3.86 | 0.96 |
| 760 | Be–Cl | 2.02 | 13.9 | 2.85 | 3.83 | 0.96 |
| 760 | Be–Se | 3.33 | 1.4 | 5.00 | 0.28 | 1.68 |
| 660 | Si–Cl | 2.02 | 28.6 | 2.45 | 4.00 | 0.33 |
| 760 | Si–Cl | 2.02 | 29.2 | 2.45 | 4.00 | 0.33 |
| 660 | Cl–Cl | 3.33 | 3.9 | 4.65 | 7.75 | 7.75 |
| 760 | Cl–Cl | 3.33 | 3.9 | 4.65 | 7.27 | 7.27 |
| 660 | Cl–Se | 2.12 | 15.7 | 2.45 | 0.12 | 2.92 |
| 760 | Cl–Se | 2.12 | 15.9 | 3.80 | 0.21 | 5.11 |

## Diffusion

The mean squared displacement of Be, in Å²:

| Time (ps) | 660 K | 760 K |
| --- | --- | --- |
| 0.1 | 0.17 | 0.20 |
| 0.2 | 0.34 | 0.40 |
| 0.3 | 0.53 | 0.63 |
| 0.4 | 0.74 | 0.88 |
| 0.7 | 1.32 | 1.64 |
| 1.2 | 2.14 | 2.80 |
| 1.9 | 3.00 | 4.16 |
| 3.1 | 4.12 | 5.87 |
| 5.0 | 5.74 | 7.91 |
| 7.5 | 7.16 | 10.00 |
| 10.0 | 8.66 | 12.00 |
| 12.5 | 10.13 | 14.08 |
| 15.0 | 11.48 | 15.67 |
| 17.5 | 12.53 | 17.83 |
| 20.0 | 13.17 | 18.85 |

The mean squared displacement of Si, in Å²:

| Time (ps) | 660 K | 760 K |
| --- | --- | --- |
| 0.1 | 0.12 | 0.14 |
| 0.2 | 0.38 | 0.45 |
| 0.3 | 0.74 | 0.89 |
| 0.4 | 1.18 | 1.46 |
| 0.7 | 2.63 | 3.42 |
| 1.2 | 4.97 | 6.94 |
| 1.9 | 7.88 | 11.73 |
| 3.1 | 12.28 | 19.32 |
| 5.0 | 17.58 | 30.79 |
| 7.5 | 23.45 | 46.06 |
| 10.0 | 28.72 | 60.63 |
| 12.5 | 35.16 | 74.66 |
| 15.0 | 40.51 | 88.59 |
| 17.5 | 45.82 | 104.10 |
| 20.0 | 51.65 | 120.48 |

The mean squared displacement of Cl, in Å²:

| Time (ps) | 660 K | 760 K |
| --- | --- | --- |
| 0.1 | 0.25 | 0.29 |
| 0.2 | 0.63 | 0.74 |
| 0.3 | 1.12 | 1.35 |
| 0.4 | 1.66 | 2.02 |
| 0.7 | 3.26 | 4.14 |
| 1.2 | 5.49 | 7.27 |
| 1.9 | 7.79 | 10.72 |
| 3.1 | 10.81 | 15.29 |
| 5.0 | 14.31 | 21.42 |
| 7.5 | 17.63 | 28.77 |
| 10.0 | 20.65 | 35.65 |
| 12.5 | 24.29 | 42.32 |
| 15.0 | 27.26 | 48.63 |
| 17.5 | 30.20 | 55.63 |
| 20.0 | 33.02 | 61.60 |

The mean squared displacement of Se, in Å²:

| Time (ps) | 660 K | 760 K |
| --- | --- | --- |
| 0.1 | 0.11 | 0.13 |
| 0.2 | 0.33 | 0.38 |
| 0.3 | 0.59 | 0.70 |
| 0.4 | 0.85 | 1.05 |
| 0.7 | 1.66 | 2.21 |
| 1.2 | 2.86 | 4.11 |
| 1.9 | 4.15 | 6.58 |
| 3.1 | 5.84 | 10.36 |
| 5.0 | 8.22 | 15.62 |
| 7.5 | 10.77 | 21.91 |
| 10.0 | 13.19 | 27.46 |
| 12.5 | 16.12 | 32.67 |
| 15.0 | 18.27 | 37.43 |
| 17.5 | 21.22 | 41.87 |
| 20.0 | 24.16 | 40.85 |

D is a sixth of the slope between a tenth and four tenths of the run, with an error from resampling the atoms. The table has it in 10⁻⁵ cm²/s, which is a tenth of an Å²/ps.

| Element | 660 K | 760 K |
| --- | --- | --- |
| Be | 0.85 ± 0.12 | 1.24 ± 0.13 |
| Si | 3.78 ± 0.56 | 9.84 ± 1.47 |
| Cl | 2.09 ± 0.13 | 4.46 ± 0.35 |
| Se | 1.76 ± 0.44 | 2.99 ± 0.71 |

## Ionic conductivity

If the ions moved independently with their nominal charges, σ would be Σ N q² D / (V kT), which is 16.02 S/cm when q is in e, D in Å²/ps, V in Å³ and kT in eV. At 660 K that is 16.02 × (72 × 2² × 0.0854 + 24 × 4² × 0.3779 + 288 × 1² × 0.2092 + 12 × 4² × 0.1757)/(15352 × 0.0569) = 4.84 S/cm. Ions that are bound in a complex move together and carry less. So the second value uses the growth of the squared total dipole, Σ q r, between 1 and 3 ps, in the place of 6 t Σ N q² D. Its error is from five blocks.

| T (K) | Independent (S/cm) | Dipole's growth over 6 t V (e²/Å ps) | Together (S/cm) |
| --- | --- | --- | --- |
| 660 | 4.84 ± 0.43 | 3.65e-4 ± 1.08e-4 | 0.10 ± 0.03 |
| 760 | 8.79 ± 0.86 | 5.28e-4 ± 8.41e-5 | 0.13 ± 0.02 |

## Viscosity

The viscosity is V/kT times the integral of a shear stress's correlation with itself. Five independent shear stresses were followed, each in two halves of the run, and the error is the standard error of those ten. The table has the integral in mPa s against its upper limit.

| Limit (ps) | 660 K | 760 K |
| --- | --- | --- |
| 0.2 | 0.33 ± 0.02 | 0.30 ± 0.01 |
| 0.4 | 0.32 ± 0.03 | 0.28 ± 0.02 |
| 0.6 | 0.35 ± 0.05 | 0.32 ± 0.03 |
| 0.8 | 0.40 ± 0.06 | 0.35 ± 0.03 |
| 1.0 | 0.38 ± 0.07 | 0.35 ± 0.04 |
| 1.2 | 0.39 ± 0.08 | 0.35 ± 0.05 |
| 1.4 | 0.40 ± 0.08 | 0.38 ± 0.05 |
| 1.6 | 0.39 ± 0.09 | 0.38 ± 0.06 |
| 1.8 | 0.38 ± 0.10 | 0.41 ± 0.07 |
| 2.0 | 0.39 ± 0.10 | 0.43 ± 0.07 |
| 2.2 | 0.36 ± 0.09 | 0.46 ± 0.08 |
| 2.4 | 0.38 ± 0.11 | 0.48 ± 0.09 |
| 2.6 | 0.41 ± 0.11 | 0.48 ± 0.09 |
| 2.8 | 0.43 ± 0.12 | 0.49 ± 0.09 |
| 3.0 | 0.44 ± 0.13 | 0.50 ± 0.11 |
| 3.2 | 0.44 ± 0.13 | 0.50 ± 0.11 |
| 3.4 | 0.45 ± 0.14 | 0.48 ± 0.11 |
| 3.6 | 0.46 ± 0.15 | 0.50 ± 0.13 |
| 3.8 | 0.48 ± 0.16 | 0.49 ± 0.15 |
| 4.0 | 0.50 ± 0.16 | 0.49 ± 0.14 |

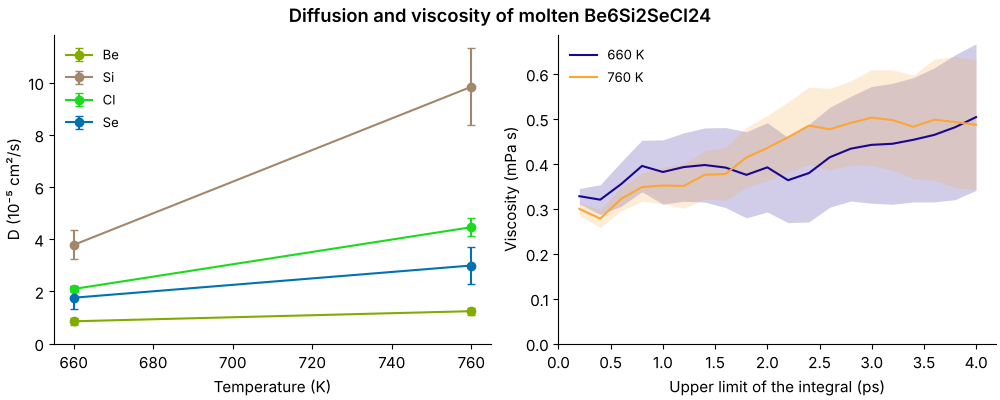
Each element's diffusion coefficient in molten Be6Si2SeCl24 against temperature (left), and the Green–Kubo integral of its shear stress with its standard error (right). Its noise grows with the limit, so a viscosity is read from the first stretch that rises by under 15%, if there is one, and leaves out any later drift.

Noise grows with the limit, so the value taken is the mean over the first stretch, from 0.6, 1, 1.4 or 2 ps to twice that, in which the integral rises by under 15%. Half that stretch's change is added to its error in quadrature. Failing such a stretch the last is used, and gives only a lower limit if the rise is larger than the error. At 660 K it is 0.38 ± 0.07 mPa s, from 0.6 to 1.2 ps. At 760 K it is 0.34 ± 0.04 mPa s, from 0.6 to 1.2 ps.
